# The orderings of ScTl8FeBr12Cl2 on framework F4

The nominal charges in ScTl8FeBr12Cl2 are Sc +3, Tl +1, Fe +3, Br -1 and Cl -1. This lists ways in which its elements can be arranged on one framework, each relaxed, atoms and cell together. These energies come from a learned interatomic potential, not from DFT, and are for static structures at zero pressure.

Framework F4 was taken from state S3454. In its cell of 48 atoms, Sc and Fe share sites, which gives 6 arrangements. With the shared sites taken as alike it has space group P4mm, and 16 symmetry operations map the cell on itself. Symmetry leaves 2 distinct ones, and all were relaxed.

The mean cell, in Å and degrees: a 10.548, b 10.716, c 18.380, α 79.4, β 79.6, γ 111.0
Its other atoms, in fractional coordinates:
Tl 0.695 0.914 0.889
Tl 0.844 0.061 0.610
Tl 0.665 0.442 0.391
Tl 0.086 0.306 0.113
Tl 0.548 0.322 0.611
Tl 0.424 0.195 0.888
Tl 0.799 0.579 0.107
Tl 0.946 0.168 0.387
Tl 0.195 0.415 0.889
Tl 0.344 0.561 0.610
Tl 0.166 0.943 0.391
Tl 0.586 0.807 0.113
Tl 0.048 0.822 0.611
Tl 0.924 0.695 0.888
Tl 0.300 0.080 0.108
Tl 0.447 0.669 0.387
Br 0.973 0.677 0.351
Br 0.753 0.248 0.500
Br 0.176 0.474 0.351
Br 0.817 0.518 0.651
Br 0.128 0.117 0.250
Br 0.036 0.334 0.644
Br 0.280 0.577 0.147
Br 0.876 0.871 0.750
Br 0.072 0.774 0.147
Br 0.931 0.220 0.847
Br 0.731 0.423 0.854
Br 0.502 0.997 0.001
Br 0.475 0.177 0.351
Br 0.252 0.748 0.500
Br 0.676 0.976 0.350
Br 0.318 0.018 0.651
Br 0.628 0.617 0.250
Br 0.536 0.834 0.644
Br 0.780 0.078 0.148
Br 0.375 0.371 0.750
Br 0.573 0.274 0.148
Br 0.431 0.721 0.847
Br 0.232 0.923 0.854
Br 0.001 0.496 0.002
Cl 0.859 0.355 0.250
Cl 0.610 0.105 0.750
Cl 0.359 0.855 0.250
Cl 0.110 0.605 0.750
The shared sites:
1 0.161 0.661 0.249
2 0.915 0.410 0.749
3 0.662 0.162 0.249
4 0.415 0.910 0.749

Each line gives the elements on the shared sites in that order, the space group before relaxing if it isn't P1, the number of arrangements that symmetry makes the same as this one, the relaxed volume in Å³/atom, and the energy in meV per atom above the lowest state of ScTl8FeBr12Cl2 that the search found. 

Sc Fe Fe Sc, Fmm2, ×4, 35.54, +152.1
Sc Fe Sc Fe, Pmm2, ×2, 38.29, +161.5

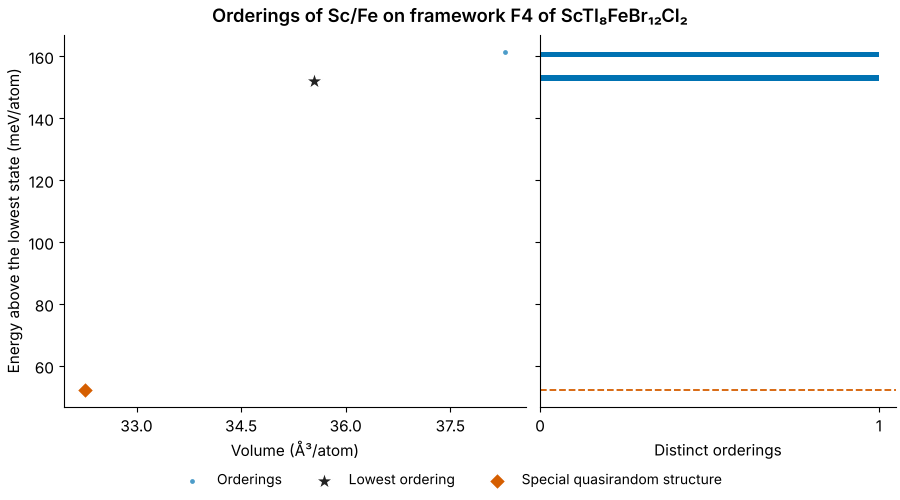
The 2 distinct orderings of Sc/Fe in the 48-atom cell of framework F4 lie from +152.1 to +161.5 meV/atom once relaxed. The special quasirandom structure lies at +52.3. The mean over all arrangements is +155.2.
